# Bound pairs of defects: Zr2Si3Se9O, polymorph S1

The nominal charges in Zr2Si3Se9O are Zr +4, Si +4, Se -2 and O -2.

Defects of opposite charge attract, and two antisites that undo each other can sit side by side. So the cheapest neutral exchanges or pairs of vacancies were put in one cell and relaxed, the first on its chosen site and the second on the nearest site of its kind. A vacancy near its own interstitial wasn't tried. Such a pair may heal, but where it doesn't it can be much cheaper than the two apart. Such a cell is neutral, but its dipole still meets its images. That is taken away as for two point charges, of the size that the two have when apart, in the static permittivity, and half of it joins the error bar, taken at their nominal charges if those are larger.

The supercell of 90 atoms, the settings of VASP's r²SCAN+rVV10, the formation energy and the crystal's chemical potentials are those of the native point defects. There the perfect cell's energy was −1326.7909 eV, and HSE06's band edges gave E_v = 2.708 eV and a gap of 1.08 eV.

## The O-on-Se antisite with the Se-on-O antisite

The two sites are 3.29 Å apart in the perfect crystal. VASP printed this energy after each step of the relaxation, in eV, and then these last iterations.

```
   1 F= -.13082654E+04 E0= -.13082654E+04  d E =-.146017E-12
   1 F= -.13176442E+04 E0= -.13176442E+04  d E =-.131764E+04
   2 F= -.13214177E+04 E0= -.13214177E+04  d E =-.132142E+04
   3 F= -.13238794E+04 E0= -.13238794E+04  d E =-.132388E+04
   4 F= -.13247777E+04 E0= -.13247777E+04  d E =-.132478E+04
   5 F= -.13248305E+04 E0= -.13248305E+04  d E =-.132483E+04
   6 F= -.13249613E+04 E0= -.13249613E+04  d E =-.132496E+04
   7 F= -.13249609E+04 E0= -.13249609E+04  d E =-.132496E+04
   8 F= -.13250978E+04 E0= -.13250978E+04  d E =-.132510E+04
   9 F= -.13251057E+04 E0= -.13251057E+04  d E =-.132511E+04
  10 F= -.13251430E+04 E0= -.13251430E+04  d E =-.132514E+04
  11 F= -.13251487E+04 E0= -.13251487E+04  d E =-.132515E+04
  12 F= -.13251607E+04 E0= -.13251607E+04  d E =-.132516E+04
  13 F= -.13251660E+04 E0= -.13251660E+04  d E =-.132517E+04
  14 F= -.13251740E+04 E0= -.13251740E+04  d E =-.132517E+04
  15 F= -.13251758E+04 E0= -.13251758E+04  d E =-.132518E+04
  16 F= -.13251789E+04 E0= -.13251789E+04  d E =-.132518E+04
  17 F= -.13251788E+04 E0= -.13251788E+04  d E =-.132518E+04
  18 F= -.13251807E+04 E0= -.13251807E+04  d E =-.132518E+04
   1 F= -.13251809E+04 E0= -.13251809E+04  d E =-.461495E-11

       N       E                     dE             d eps       ncg     rms          rms(c)
...
DAV:   2    -0.132523459892E+04    0.18172E+00   -0.65892E-01   600   0.185E+00    0.126E+00
DAV:   3    -0.132517950876E+04    0.55090E-01   -0.31498E-01   640   0.110E+00    0.466E-01
DAV:   4    -0.132518167763E+04   -0.21689E-02   -0.77313E-02   628   0.468E-01    0.335E-01
DAV:   5    -0.132518117509E+04    0.50254E-03   -0.97934E-03   760   0.152E-01    0.186E-01
DAV:   6    -0.132518089173E+04    0.28336E-03   -0.22038E-03   704   0.874E-02    0.968E-02
DAV:   7    -0.132518092114E+04   -0.29411E-04   -0.94636E-04   568   0.504E-02
   1 F= -.13251809E+04 E0= -.13251809E+04  d E =-.461495E-11

  free  energy   TOTEN  =     -1325.18092114 eV
  energy  without entropy=    -1325.18092114  energy(sigma->0) =    -1325.18092114
```

With the other k-point the same atoms gave this.

```
   1 F= -.13289600E+04 E0= -.13289600E+04  d E =-.192168E-43
```

Among the native defects, the two relaxed states gave these values.

| State | E_defect − E_perfect (eV) | Far atoms' constant (V) | E_corr (eV) | E_f against the pure elements, at E_F = 0 (eV) |
|---|---|---|---|---|
| O-on-Se antisite at 0 | 5.820 | 0.000 | 0.000 | −2.66 |
| Se-on-O antisite at 0 | −4.332 | 0.000 | 0.000 | 4.15 |

The pair's cell lies −1325.1809 − (−1326.7909) = 1.610 eV from the perfect one, and its largest force ended at 0.058 eV/Å. The relaxation and the second sampling of k took 57 min of wall time on 16 CPU cores. Far apart the two are cheapest at charges 0 and 0, where they cost (5.820) + (0.000) + (−4.332) + (0.000) = 1.488 eV, counting each one's difference and its correction. Their binding energy is 1.488 − (1.610) = −0.12 ± 0.02 eV, where a positive value means that they attract. The error bar covers the k-points, the corrections and the three relaxations, and leaves out strain between images and the functional. An exchange adds and removes nothing, so the pair costs 1.61 eV under any conditions.

## The Si-on-Zr antisite with the Zr-on-Si antisite

The two sites are 3.39 Å apart in the perfect crystal. VASP printed this energy after each step of the relaxation, in eV, and then these last iterations.

```
   1 F= -.13203945E+04 E0= -.13203945E+04  d E =-.136275E-59
   1 F= -.13225655E+04 E0= -.13225655E+04  d E =-.132257E+04
   2 F= -.13228566E+04 E0= -.13228566E+04  d E =-.132286E+04
   3 F= -.13232119E+04 E0= -.13232119E+04  d E =-.132321E+04
   4 F= -.13234166E+04 E0= -.13234166E+04  d E =-.132342E+04
   5 F= -.13235775E+04 E0= -.13235775E+04  d E =-.132358E+04
   6 F= -.13237491E+04 E0= -.13237491E+04  d E =-.132375E+04
   7 F= -.13238941E+04 E0= -.13238941E+04  d E =-.132389E+04
   8 F= -.13239754E+04 E0= -.13239754E+04  d E =-.132398E+04
   9 F= -.13241504E+04 E0= -.13241504E+04  d E =-.132415E+04
  10 F= -.13241718E+04 E0= -.13241718E+04  d E =-.132417E+04
  11 F= -.13242743E+04 E0= -.13242743E+04  d E =-.132427E+04
  12 F= -.13242859E+04 E0= -.13242859E+04  d E =-.132429E+04
  13 F= -.13243325E+04 E0= -.13243325E+04  d E =-.132433E+04
  14 F= -.13243267E+04 E0= -.13243267E+04  d E =-.132433E+04
  15 F= -.13243470E+04 E0= -.13243470E+04  d E =-.132435E+04
  16 F= -.13243370E+04 E0= -.13243370E+04  d E =-.132434E+04
  17 F= -.13243950E+04 E0= -.13243950E+04  d E =-.132440E+04
  18 F= -.13244201E+04 E0= -.13244201E+04  d E =-.132442E+04
  19 F= -.13244610E+04 E0= -.13244610E+04  d E =-.132446E+04
  20 F= -.13244738E+04 E0= -.13244738E+04  d E =-.132447E+04
  21 F= -.13244926E+04 E0= -.13244926E+04  d E =-.132449E+04
  22 F= -.13245015E+04 E0= -.13245015E+04  d E =-.132450E+04
  23 F= -.13245081E+04 E0= -.13245081E+04  d E =-.132451E+04
  24 F= -.13245113E+04 E0= -.13245113E+04  d E =-.132451E+04
  25 F= -.13245152E+04 E0= -.13245152E+04  d E =-.132452E+04
  26 F= -.13245171E+04 E0= -.13245171E+04  d E =-.132452E+04
  27 F= -.13245193E+04 E0= -.13245193E+04  d E =-.132452E+04
   1 F= -.13245205E+04 E0= -.13245205E+04  d E =-.398377E-16

       N       E                     dE             d eps       ncg     rms          rms(c)
...
DAV:   2    -0.132458269764E+04    0.16425E+00   -0.75845E-01   616   0.208E+00    0.131E+00
DAV:   3    -0.132451925405E+04    0.63444E-01   -0.27121E-01   696   0.124E+00    0.564E-01
DAV:   4    -0.132452100498E+04   -0.17509E-02   -0.12670E-01   640   0.587E-01    0.317E-01
DAV:   5    -0.132452101756E+04   -0.12578E-04   -0.14159E-02   816   0.182E-01    0.215E-01
DAV:   6    -0.132452061417E+04    0.40339E-03   -0.20078E-03   680   0.788E-02    0.119E-01
DAV:   7    -0.132452052035E+04    0.93818E-04   -0.90099E-04   560   0.545E-02
   1 F= -.13245205E+04 E0= -.13245205E+04  d E =-.398377E-16

  free  energy   TOTEN  =     -1324.52052035 eV
  energy  without entropy=    -1324.52052035  energy(sigma->0) =    -1324.52052035
```

With the other k-point the same atoms gave this.

```
   1 F= -.13282282E+04 E0= -.13282282E+04  d E =-.201097E-72
```

Among the native defects, the two relaxed states gave these values.

| State | E_defect − E_perfect (eV) | Far atoms' constant (V) | E_corr (eV) | E_f against the pure elements, at E_F = 0 (eV) |
|---|---|---|---|---|
| Si-on-Zr antisite at 0 | 18.513 | 0.000 | 0.000 | 4.68 |
| Zr-on-Si antisite at 0 | −15.501 | 0.000 | 0.000 | −1.67 |

The pair's cell lies −1324.5205 − (−1326.7909) = 2.270 eV from the perfect one, and its largest force ended at 0.030 eV/Å. The relaxation and the second sampling of k took 67 min of wall time on 16 CPU cores. Far apart the two are cheapest at charges 0 and 0, where they cost (18.513) + (0.000) + (−15.501) + (0.000) = 3.012 eV, counting each one's difference and its correction. Their binding energy is 3.012 − (2.270) = 0.74 ± 0.03 eV, where a positive value means that they attract. The error bar covers the k-points, the corrections and the three relaxations, and leaves out strain between images and the functional. An exchange adds and removes nothing, so the pair costs 2.27 eV under any conditions.

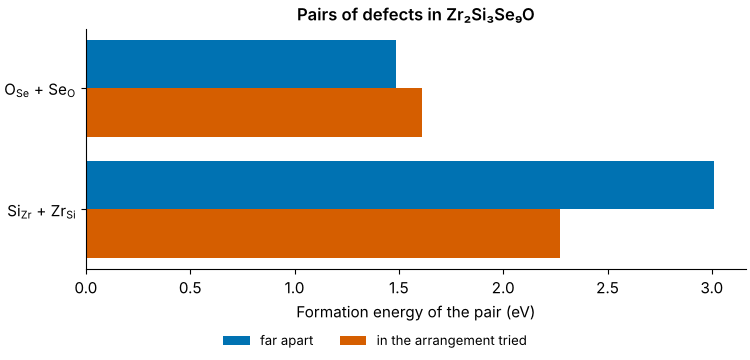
Each neutral pair's formation energy with its two defects far apart, and with the second on the nearest site of its kind to the first one's chosen site, which needn't be the closest pair in the crystal. The difference is their binding energy. A subscript is the site.

One arrangement of each pair was tried: the first defect on its chosen site, and the second on the nearest to that, which needn't be its own best. Another may bind more strongly.
